# The electronic properties of each polymorph of PoPtO3

The nominal charges in PoPtO3 are Po +2, Pt +4 and O -2. A search with the open learned potential PET-MAD (pet-mad-s v1.6.0), an open potential that learned r²SCAN found its low states, of which a few were chosen to stand for the rest. The states were relaxed in DFT (VASP 6.6.1, r²SCAN+rVV10, PAW, a cutoff of 600 eV, no spin-orbit coupling and no U), keeping their symmetry. They were picked by the potential's energies, as the lowest states of the close polymorphs and of some unlike ones, so some low states are left out. The relaxations used a coarser k-mesh than the final energies and bands. Spins started parallel, so other magnetic orders weren't tried here. A structure is given by its space group, its conventional cell in Å and degrees, and one atom of each site, with its Wyckoff position and fractional coordinates. Wave vectors and meshes refer to the primitive cell that was calculated, which isn't always the one printed. An atom's neighbours are those within 1.2 times the distance of its nearest, with each distance scaled by the two atoms' covalent radii, and any within the sum of those radii.

The states, with their space group (at a looser tolerance than in the listed structures), their energy in meV per atom above the lowest in DFT and in the learned potential, their volume in Å³/atom, and their r²SCAN+rVV10 gap in eV:
S1 (an ordered state), Pnma: 0.0, 0.0, 14.37, 1.31 (1.96 in the hybrid)
S6 (an ordered state), P21/m: +17.6, +27.0, 13.56, 0.99 (1.74 in the hybrid)
S2 (an ordered state), P21/m: +51.1, +20.7, 14.00, 0.15 (0.74 in the hybrid)
The hybrid's share of exact exchange is 1/ε∞. For S2 and S6 it was taken from another low structure's ε∞. Any other ordering takes its framework's.

The polymorphs in DFT, with the static energy of the lowest state calculated for each, in meV per atom above the lowest of all and then against the competing mixture:
S1: 0.0, +40.8
S6: +17.6, +58.4
S2: +51.1, +91.9
Of the potential's leading polymorphs, S3, S5 and S4 have no DFT result.
In static DFT PoPtO3 lies 40.8 meV/atom above Pt3O4, Pt and PoO2, which are DFT's lowest mixture of the solids that the potential put in a mixture at any temperature. With the potential's free energies shifted by DFT, the lowest polymorph with DFT and its free energy above the products in meV per atom are S1 at +41.4 at 100 K, S1 at +41.1 at 300 K, S1 at +41.4 at 450 K, S1 at +41.7 at 600 K and S1 at +42.4 at 900 K. On that basis, at 100, 300, 450, 600 and 900 K PoPtO3 is unstable, and would split into PoO2, Pt and Pt3O4.

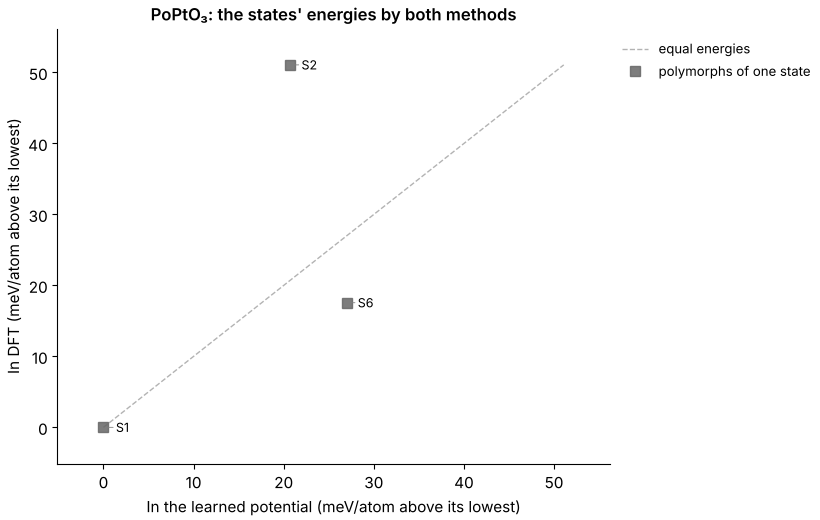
The static energies of the 3 states relaxed in r²SCAN+rVV10 against the learned potential's, by polymorph. Both put S1 lowest. After a common shift the two differ by 17.0 meV/atom, as a root mean square.

## Each polymorph's properties

The polymorphs' properties are for static structures, with no thermal expansion and no shift of the gap by vibrations.

Polymorph S1, which is taken as one ordered structure:
volume: 14.37 Å³/atom
r²SCAN+rVV10 gap: 1.312 eV
r²SCAN+rVV10 direct gap: 1.375 eV
gap in the hybrid: 1.965 eV
mean inverse hole mass: 2.83 per electron mass
mean inverse electron mass: 1.59 per electron mass
framework's ε∞: 8.95

Polymorph S6, which is taken as one ordered structure:
volume: 13.56 Å³/atom
r²SCAN+rVV10 gap: 0.989 eV
r²SCAN+rVV10 direct gap: 1.409 eV
gap in the hybrid: 1.735 eV
mean inverse hole mass: 1.32 per electron mass
mean inverse electron mass: 1.24 per electron mass

Polymorph S2, which is taken as one ordered structure:
volume: 14.00 Å³/atom
r²SCAN+rVV10 gap: 0.152 eV
r²SCAN+rVV10 direct gap: 0.442 eV
gap in the hybrid: 0.738 eV
mean inverse hole mass: 2.11 per electron mass
mean inverse electron mass: 4.64 per electron mass

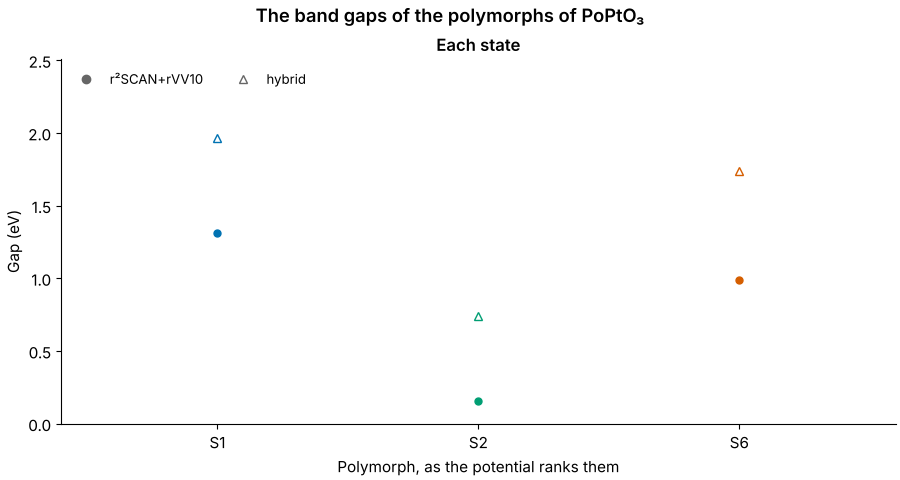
The gaps of each polymorph's states that have DFT, with the hybrid's as triangles; in r²SCAN+rVV10 S1 has 1.31 eV.

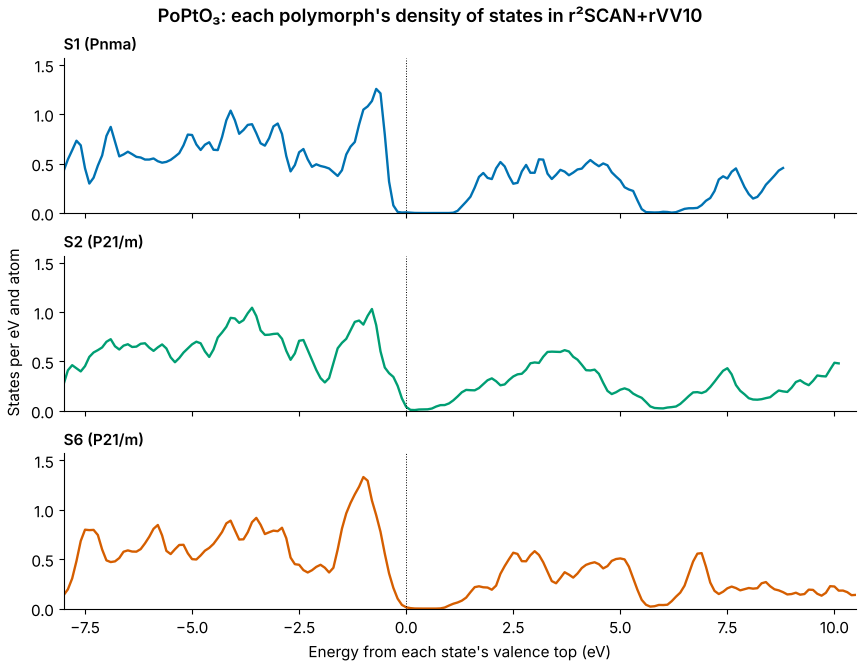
The density of states of S1, S2 and S6. Each state's valence top is put at 0, and each is smeared by 0.1 eV.

A check of the free energies shifted by VASP (r2SCAN+rVV10), at 300 K, printed by the script:
 polymorph     used  corrected (meV/atom above the products)
        S1    +41.1      +42.0
        S6    +60.8      +61.7
        S2    +92.8      +94.1
Some states were relaxed again in the potential before DFT. The other outputs measure DFT's shift from that energy but add it to the search's. The corrected column takes the search's energy for both. The verdict on splitting is the same.
